# The orderings of Ga2Ir3Pb3O12 on framework F2

The nominal charges in Ga2Ir3Pb3O12 are Ga +3, Ir +4, Pb +2 and O -2. This lists ways in which its elements can be arranged on one framework, each relaxed, atoms and cell together. These energies come from a learned interatomic potential, not from DFT, and are for static structures at zero pressure.

Framework F2 was taken from state S6. In its cell of 40 atoms, Ir and Pb share sites, which gives 924 arrangements. With the shared sites taken as alike it has space group P1, and 1 symmetry operations map the cell on itself. Symmetry leaves 924 distinct ones, and all were relaxed. In 30 the atoms left the framework as they relaxed.

The mean cell, in Å and degrees: a 7.264, b 7.768, c 9.387, α 93.3, β 101.8, γ 105.9
Its other atoms, in fractional coordinates:
Ga 0.866 0.365 0.628
Ga 0.160 0.618 0.392
Ga 0.091 0.130 0.896
Ga 0.324 0.854 0.135
O 0.909 0.494 0.354
O 0.085 0.697 0.187
O 0.113 0.505 0.634
O 0.809 0.640 0.943
O 0.959 0.289 0.802
O 0.732 0.533 0.610
O 0.534 0.369 0.223
O 0.756 0.312 0.035
O 0.319 0.468 0.413
O 0.183 0.346 0.058
O 0.255 0.685 0.965
O 0.477 0.628 0.775
O 0.347 0.242 0.860
O 0.575 0.190 0.679
O 0.568 0.000 0.105
O 0.287 0.112 0.438
O 0.441 0.793 0.307
O 0.186 0.018 0.076
O 0.056 0.909 0.742
O 0.258 0.812 0.541
O 0.810 0.975 0.914
O 0.719 0.867 0.555
O 0.755 0.191 0.464
O 0.950 0.092 0.279
The shared sites:
1 0.852 0.848 0.121
2 0.496 0.494 0.004
3 0.752 0.241 0.247
4 0.000 0.491 0.994
5 0.249 0.240 0.254
6 0.556 0.081 0.883
7 0.359 0.366 0.639
8 0.659 0.628 0.372
9 0.008 0.000 0.509
10 0.271 0.765 0.756
11 0.506 0.000 0.499
12 0.765 0.755 0.752

Each line gives the elements on the shared sites in that order, the space group before relaxing if it isn't P1, the number of arrangements that symmetry makes the same as this one, the relaxed volume in Å³/atom, and the energy in meV per atom above the lowest state of Ga2Ir3Pb3O12 that the search found. These are the 100 lowest of the 924, in no order.

Pb Ir Pb Ir Ir Pb Pb Ir Pb Pb Ir Ir, ×1, 12.46, +103.0
Pb Ir Ir Ir Ir Ir Pb Pb Pb Pb Ir Pb, ×1, 12.22, +106.6
Pb Pb Ir Ir Ir Ir Ir Pb Pb Pb Ir Pb, ×1, 12.25, +88.4
Pb Pb Ir Ir Ir Ir Pb Pb Ir Pb Pb Ir, ×1, 12.18, +100.6
Pb Ir Ir Pb Ir Ir Pb Pb Pb Ir Ir Pb, ×1, 12.66, +105.7
Pb Pb Ir Ir Pb Pb Ir Pb Pb Ir Ir Ir, ×1, 12.18, +79.0
Pb Pb Ir Ir Ir Pb Pb Pb Pb Ir Ir Ir, ×1, 12.26, +13.3
Pb Pb Ir Ir Pb Ir Ir Pb Ir Pb Pb Ir, ×1, 12.27, +103.3
Pb Pb Pb Ir Pb Ir Pb Ir Ir Pb Ir Ir, ×1, 12.15, +67.3
Pb Ir Ir Ir Pb Pb Pb Pb Pb Ir Ir Ir, ×1, 12.18, +110.6
Pb Pb Ir Pb Ir Ir Pb Pb Ir Pb Ir Ir, ×1, 12.31, +106.3
Ir Pb Ir Pb Ir Ir Pb Pb Pb Ir Pb Ir, ×1, 12.69, +103.2
Pb Pb Ir Ir Ir Pb Pb Ir Pb Pb Ir Ir, ×1, 12.29, +70.3
Ir Ir Pb Pb Pb Pb Ir Ir Ir Pb Pb Ir, ×1, 12.67, +86.1, left the framework
Pb Pb Pb Ir Ir Pb Ir Pb Pb Ir Ir Ir, ×1, 12.19, +62.0
Pb Pb Ir Ir Ir Pb Pb Ir Pb Ir Pb Ir, ×1, 12.23, +100.6
Ir Pb Ir Ir Ir Ir Pb Pb Pb Pb Pb Ir, ×1, 12.46, +96.8
Pb Pb Pb Ir Ir Ir Ir Pb Ir Pb Pb Ir, ×1, 12.12, +96.9
Ir Ir Pb Pb Pb Ir Pb Ir Ir Ir Pb Pb, ×1, 12.74, +104.9, left the framework
Pb Ir Pb Ir Ir Pb Pb Pb Pb Ir Ir Ir, ×1, 12.22, +94.3
Ir Pb Ir Pb Ir Pb Pb Pb Ir Ir Pb Ir, ×1, 12.45, +98.9
Pb Pb Ir Pb Ir Pb Pb Ir Pb Ir Ir Ir, ×1, 12.15, +82.9
Ir Pb Ir Pb Ir Ir Pb Pb Pb Pb Ir Ir, ×1, 12.43, +86.5
Pb Pb Ir Ir Pb Ir Pb Ir Pb Pb Ir Ir, ×1, 12.28, +108.4
Ir Pb Ir Ir Pb Pb Pb Pb Pb Ir Ir Ir, ×1, 12.30, +102.3
Pb Pb Pb Ir Ir Pb Pb Pb Ir Ir Ir Ir, ×1, 12.47, +83.0
Ir Pb Ir Pb Ir Ir Pb Pb Pb Ir Ir Pb, ×1, 12.52, +91.0
Ir Pb Ir Pb Ir Pb Ir Pb Pb Pb Ir Ir, ×1, 12.36, +93.8
Pb Pb Ir Ir Ir Pb Pb Ir Pb Ir Ir Pb, ×1, 12.16, +95.0
Ir Pb Ir Ir Ir Ir Pb Pb Pb Pb Ir Pb, ×1, 12.36, +96.9
Pb Pb Pb Ir Ir Ir Pb Pb Pb Ir Ir Ir, ×1, 12.36, +43.1
Pb Pb Ir Ir Pb Pb Pb Pb Ir Ir Ir Ir, ×1, 12.47, +90.6
Ir Pb Pb Ir Ir Pb Pb Pb Pb Ir Ir Ir, ×1, 12.34, +78.6
Pb Pb Ir Ir Ir Ir Ir Pb Pb Pb Pb Ir, ×1, 12.26, +72.4
Pb Pb Pb Ir Ir Ir Pb Ir Pb Pb Ir Ir, ×1, 12.38, +78.9
Pb Pb Pb Ir Pb Ir Ir Ir Pb Pb Ir Ir, ×1, 12.36, +105.0
Pb Ir Ir Pb Ir Ir Pb Pb Pb Pb Ir Ir, ×1, 12.19, +85.3
Pb Ir Ir Ir Ir Ir Pb Pb Pb Pb Pb Ir, ×1, 12.24, +96.7
Pb Pb Ir Pb Ir Ir Ir Pb Pb Pb Ir Ir, ×1, 12.26, +75.8
Pb Ir Pb Ir Ir Ir Pb Ir Ir Pb Pb Pb, ×1, 11.96, +111.9
Pb Pb Pb Pb Ir Ir Pb Ir Pb Ir Ir Ir, ×1, 12.34, +110.4
Pb Pb Ir Ir Pb Ir Pb Pb Pb Ir Ir Ir, ×1, 12.34, +67.8
Pb Pb Ir Ir Ir Pb Ir Pb Ir Pb Pb Ir, ×1, 12.30, +87.5
Pb Pb Ir Ir Ir Ir Pb Pb Ir Pb Ir Pb, ×1, 12.31, +108.6
Pb Ir Pb Ir Ir Pb Pb Pb Ir Pb Ir Ir, ×1, 12.21, +104.5
Pb Pb Pb Pb Ir Ir Ir Pb Pb Ir Ir Ir, ×1, 12.24, +106.7
Pb Ir Pb Ir Pb Pb Ir Pb Ir Pb Ir Ir, ×1, 11.99, +88.9
Pb Ir Pb Pb Ir Ir Pb Pb Pb Ir Ir Ir, ×1, 12.18, +108.2
Pb Pb Pb Ir Ir Pb Ir Pb Ir Pb Ir Ir, ×1, 12.27, +110.1
Ir Pb Ir Ir Ir Pb Pb Pb Pb Pb Ir Ir, ×1, 12.43, +67.6
Ir Pb Pb Ir Ir Ir Pb Ir Pb Pb Ir Pb, ×1, 12.36, +101.2
Pb Pb Pb Ir Ir Ir Pb Pb Ir Ir Ir Pb, ×1, 12.58, +110.0
Ir Pb Ir Ir Ir Pb Pb Pb Pb Ir Pb Ir, ×1, 12.27, +104.7
Pb Pb Ir Ir Ir Ir Pb Ir Pb Pb Pb Ir, ×1, 12.30, +99.6
Pb Pb Pb Ir Ir Ir Ir Pb Pb Pb Ir Ir, ×1, 12.34, +65.0
Ir Pb Ir Pb Ir Pb Pb Pb Pb Ir Ir Ir, ×1, 12.25, +83.9
Pb Pb Ir Pb Ir Ir Pb Ir Pb Pb Ir Ir, ×1, 12.24, +85.3
Pb Ir Pb Ir Ir Ir Pb Pb Pb Pb Ir Ir, ×1, 12.30, +53.8
Pb Ir Ir Ir Ir Pb Pb Pb Pb Ir Ir Pb, ×1, 12.19, +109.3
Pb Pb Ir Pb Ir Ir Pb Pb Pb Ir Ir Ir, ×1, 12.36, +42.6
Pb Pb Ir Ir Pb Pb Ir Pb Ir Pb Ir Ir, ×1, 12.26, +110.8
Ir Pb Pb Ir Ir Pb Ir Pb Pb Pb Ir Ir, ×1, 12.46, +102.8
Pb Pb Ir Ir Ir Ir Pb Pb Pb Ir Pb Ir, ×1, 12.35, +63.4
Pb Pb Ir Ir Ir Pb Ir Pb Pb Ir Ir Pb, ×1, 12.15, +77.8
Pb Pb Pb Ir Pb Ir Pb Ir Pb Ir Ir Ir, ×1, 12.58, +112.8
Ir Pb Ir Ir Pb Pb Ir Ir Pb Pb Pb Ir, ×1, 12.53, +111.2
Pb Pb Ir Ir Ir Pb Pb Pb Ir Pb Ir Ir, ×1, 12.49, +80.0
Pb Pb Ir Ir Ir Ir Pb Pb Pb Pb Ir Ir, ×1, 12.30, +13.9
Ir Ir Ir Pb Pb Pb Ir Ir Ir Pb Pb Pb, ×1, 12.79, +108.2
Pb Pb Ir Ir Pb Ir Ir Pb Pb Pb Ir Ir, ×1, 12.27, +91.5
Pb Pb Ir Ir Ir Pb Pb Pb Ir Ir Pb Ir, ×1, 12.44, +105.8
Pb Pb Ir Pb Ir Pb Pb Pb Ir Ir Ir Ir, ×1, 12.41, +90.9
Pb Ir Pb Ir Ir Ir Pb Ir Pb Pb Pb Ir, ×1, 12.08, +91.0
Pb Ir Ir Ir Pb Ir Pb Pb Pb Pb Ir Ir, ×1, 12.22, +100.1
Pb Ir Ir Pb Ir Pb Pb Pb Pb Ir Ir Ir, ×1, 12.36, +93.4
Pb Pb Pb Ir Pb Pb Ir Ir Pb Ir Ir Ir, ×1, 12.24, +106.9
Pb Pb Pb Ir Ir Pb Pb Ir Pb Ir Ir Ir, ×1, 12.23, +81.7
Pb Pb Ir Ir Ir Pb Ir Pb Pb Ir Pb Ir, ×1, 12.18, +69.7
Pb Pb Ir Ir Pb Ir Pb Pb Ir Pb Ir Ir, ×1, 12.33, +109.3
Ir Pb Pb Ir Ir Ir Pb Pb Pb Pb Ir Ir, ×1, 12.45, +65.0
Pb Pb Ir Ir Ir Ir Pb Pb Pb Ir Ir Pb, ×1, 12.31, +65.9
Pb Pb Ir Pb Ir Pb Ir Pb Pb Ir Ir Ir, ×1, 12.14, +67.6
Pb Pb Pb Pb Ir Ir Pb Ir Ir Pb Ir Ir, ×1, 12.35, +79.2
Ir Pb Pb Pb Ir Ir Pb Pb Pb Ir Ir Ir, ×1, 12.60, +110.7
Pb Ir Ir Ir Pb Pb Pb Pb Ir Ir Ir Pb, ×1, 13.84, +106.8, left the framework
Pb Ir Pb Ir Ir Pb Ir Ir Pb Pb Pb Ir, ×1, 11.94, +96.6
Pb Ir Ir Ir Ir Pb Pb Pb Pb Pb Ir Ir, ×1, 12.33, +71.4
Pb Pb Ir Ir Ir Pb Pb Pb Ir Ir Ir Pb, ×1, 12.46, +86.5
Ir Pb Pb Ir Ir Pb Pb Pb Ir Pb Ir Ir, ×1, 12.12, +98.7
Pb Pb Ir Ir Ir Pb Ir Pb Pb Pb Ir Ir, ×1, 12.28, +41.6
Ir Pb Ir Ir Pb Ir Pb Pb Pb Pb Ir Ir, ×1, 12.39, +98.4
Pb Pb Pb Ir Ir Ir Pb Pb Ir Pb Ir Ir, ×1, 12.27, +54.5
Pb Pb Ir Ir Pb Pb Pb Ir Pb Ir Ir Ir, ×1, 12.19, +107.3
Pb Ir Pb Ir Pb Ir Pb Pb Ir Pb Ir Ir, ×1, 12.03, +107.9
Pb Pb Ir Pb Ir Pb Ir Ir Pb Ir Pb Ir, ×1, 12.17, +104.3
Ir Pb Ir Pb Pb Ir Pb Pb Pb Ir Ir Ir, ×1, 12.55, +105.0
Pb Pb Pb Pb Ir Ir Pb Pb Ir Ir Ir Ir, ×1, 12.54, +101.7
Pb Ir Pb Ir Ir Pb Ir Pb Pb Pb Ir Ir, ×1, 12.28, +104.9
Ir Pb Ir Ir Ir Pb Pb Pb Pb Ir Ir Pb, ×1, 12.30, +96.9
Pb Pb Ir Ir Ir Ir Pb Ir Pb Pb Ir Pb, ×1, 12.22, +91.2

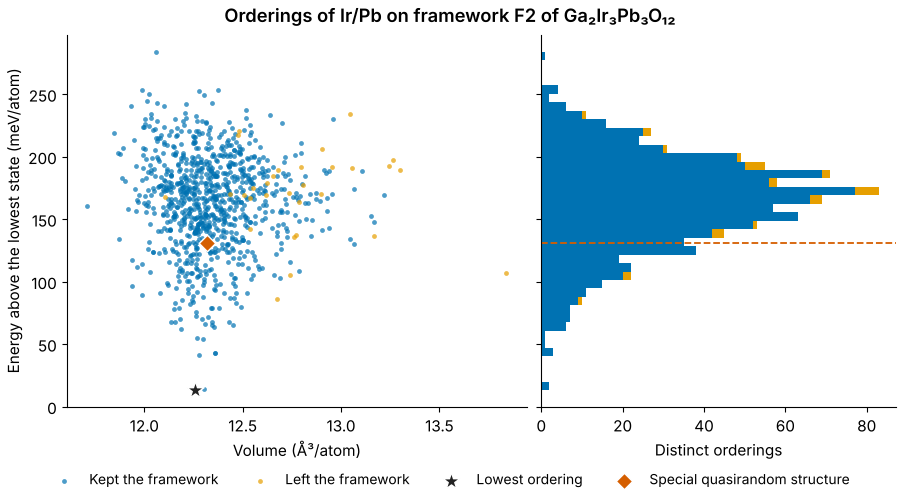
The 924 distinct orderings of Ir/Pb in the 40-atom cell of framework F2 lie from +13.3 to +284.1 meV/atom once relaxed. The special quasirandom structure lies at +131.0. The mean over all arrangements is +162.8. In 30 the atoms left the framework.
